# Thermoelectric transport: LiLaYGe3Se9Cl, polymorph F3

The bands are VASP's, in r²SCAN, with a Hubbard U where the polymorph has one.

The nominal charges in LiLaYGe3Se9Cl are Li +1, La +3, Y +3, Ge +4, Se -2 and Cl -1.

## Thermoelectric transport in LiLaYGe3Se9Cl (F3)

The values are those of one ordering, F3-1, which stands for 93% of the polymorph at 300 K. The other orderings are left out, and so is the scattering by disorder. The bands, and any rates of scattering, are those of the calculation of the carriers.

### From the bands alone

The Seebeck coefficient S is the mean entropy that a carrier takes with it, over its charge. It depends on how the time between collisions changes with energy, and not on its size, so with few carriers, all of one kind, the bands nearly settle it. Rigid bands are filled to each doping. Two simple models show how much it hangs on the scattering: one time for all carriers, and a rate in proportion to the density of states, as sound waves give. σ/τ is the conductivity for each second of that one time. A mean S is tr(σS)/tr σ, in which each direction counts by its conductivity, so off-diagonal terms can put it outside the three entries shown. The second model's rate can turn the sign of S, which is that model's doing and no prediction. Where heat excites about as many carriers as the doping gives, electrons and holes cancel in S, which then hangs on the gap and on the ratio of their times.

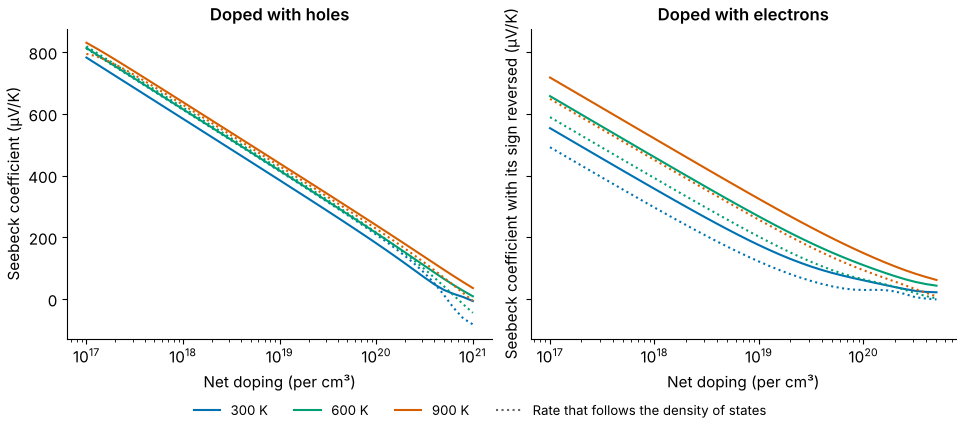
The Seebeck coefficient of LiLaYGe3Se9Cl (F3) from its bands alone, for grains side by side. Solid lines give every carrier the same time between collisions, and dotted ones a rate of scattering in proportion to the density of states.

With holes, BoltzTraP2's sums give the following, with S in μV/K:

| T (K) | Net doping per cm³ | Fermi level into the band (eV) | S xx | S yy | S zz | Mean S | Mean S in the second model | σ/τ (S/(m s)) |
| --- | --- | --- | --- | --- | --- | --- | --- | --- |
| 300 | 10¹⁷ | −0.190 | +739 | +719 | +783 | +782 | +811 | 2.58×10¹⁵ |
| 300 | 3×10¹⁷ | −0.162 | +645 | +624 | +688 | +688 | +717 | 7.75×10¹⁵ |
| 300 | 10¹⁸ | −0.131 | +541 | +520 | +584 | +584 | +613 | 2.58×10¹⁶ |
| 300 | 3×10¹⁸ | −0.102 | +447 | +425 | +489 | +489 | +518 | 7.74×10¹⁶ |
| 300 | 10¹⁹ | −0.070 | +343 | +321 | +385 | +385 | +414 | 2.58×10¹⁷ |
| 300 | 3×10¹⁹ | −0.040 | +250 | +226 | +289 | +289 | +318 | 7.70×10¹⁷ |
| 300 | 10²⁰ | −0.002 | +160 | +123 | +181 | +180 | +209 | 2.53×10¹⁸ |
| 300 | 3×10²⁰ | +0.055 | +179 | +71 | +75 | +75 | +91 | 7.14×10¹⁸ |
| 300 | 10²¹ | +0.193 | +64 | +121 | −9 | −7 | −83 | 1.21×10¹⁹ |
| 600 | 10¹⁷ | −0.411 | +921 | +846 | +813 | +813 | +819 | 2.19×10¹⁵ |
| 600 | 3×10¹⁷ | −0.354 | +826 | +752 | +718 | +718 | +724 | 6.57×10¹⁵ |
| 600 | 10¹⁸ | −0.292 | +723 | +648 | +614 | +615 | +620 | 2.19×10¹⁶ |
| 600 | 3×10¹⁸ | −0.235 | +628 | +554 | +520 | +520 | +525 | 6.56×10¹⁶ |
| 600 | 10¹⁹ | −0.172 | +526 | +451 | +415 | +416 | +421 | 2.18×10¹⁷ |
| 600 | 3×10¹⁹ | −0.113 | +434 | +360 | +320 | +320 | +325 | 6.50×10¹⁷ |
| 600 | 10²⁰ | −0.043 | +339 | +269 | +213 | +214 | +215 | 2.11×10¹⁸ |
| 600 | 3×10²⁰ | +0.037 | +256 | +218 | +111 | +112 | +103 | 5.66×10¹⁸ |
| 600 | 10²¹ | +0.170 | +126 | +186 | +5 | +9 | −45 | 1.02×10¹⁹ |
| 900 | 10¹⁷ | −0.650 | +875 | +814 | +830 | +830 | +794 | 1.67×10¹⁵ |
| 900 | 3×10¹⁷ | −0.565 | +871 | +855 | +739 | +741 | +729 | 5.01×10¹⁵ |
| 900 | 10¹⁸ | −0.472 | +778 | +768 | +636 | +638 | +629 | 1.67×10¹⁶ |
| 900 | 3×10¹⁸ | −0.386 | +684 | +675 | +541 | +543 | +534 | 5.00×10¹⁶ |
| 900 | 10¹⁹ | −0.292 | +581 | +572 | +438 | +439 | +430 | 1.66×10¹⁷ |
| 900 | 3×10¹⁹ | −0.205 | +486 | +480 | +342 | +344 | +335 | 4.93×10¹⁷ |
| 900 | 10²⁰ | −0.106 | +383 | +383 | +237 | +239 | +227 | 1.58×10¹⁸ |
| 900 | 3×10²⁰ | −0.003 | +288 | +306 | +138 | +141 | +122 | 4.19×10¹⁸ |
| 900 | 10²¹ | +0.145 | +177 | +221 | +29 | +35 | −6 | 8.34×10¹⁸ |

With four different tenths of the k-points left out of the fit, the mean S at 300 K and 10¹⁹ holes per cm³ is +384.5, +384.7, +384.7 and +384.7.

With electrons, BoltzTraP2's sums give the following, with S in μV/K:

| T (K) | Net doping per cm³ | Fermi level into the band (eV) | S xx | S yy | S zz | Mean S | Mean S in the second model | σ/τ (S/(m s)) |
| --- | --- | --- | --- | --- | --- | --- | --- | --- |
| 300 | 10¹⁷ | −0.101 | −544 | −547 | −557 | −553 | −492 | 1.04×10¹⁶ |
| 300 | 3×10¹⁷ | −0.072 | −450 | −453 | −463 | −459 | −398 | 3.11×10¹⁶ |
| 300 | 10¹⁸ | −0.040 | −347 | −350 | −360 | −357 | −296 | 1.03×10¹⁷ |
| 300 | 3×10¹⁸ | −0.008 | −256 | −259 | −270 | −266 | −208 | 3.08×10¹⁷ |
| 300 | 10¹⁹ | +0.034 | −163 | −167 | −179 | −174 | −121 | 1.00×10¹⁸ |
| 300 | 3×10¹⁹ | +0.090 | −91 | −96 | −113 | −108 | −61 | 2.84×10¹⁸ |
| 300 | 10²⁰ | +0.190 | −29 | −40 | −67 | −60 | −29 | 8.46×10¹⁸ |
| 300 | 3×10²⁰ | +0.354 | +5 | −1 | −34 | −27 | −8 | 2.16×10¹⁹ |
| 600 | 10¹⁷ | −0.262 | −627 | −636 | −667 | −657 | −589 | 9.37×10¹⁵ |
| 600 | 3×10¹⁷ | −0.205 | −532 | −541 | −572 | −563 | −495 | 2.81×10¹⁶ |
| 600 | 10¹⁸ | −0.142 | −429 | −438 | −469 | −459 | −392 | 9.35×10¹⁶ |
| 600 | 3×10¹⁸ | −0.083 | −335 | −344 | −376 | −366 | −299 | 2.79×10¹⁷ |
| 600 | 10¹⁹ | −0.014 | −234 | −244 | −277 | −267 | −202 | 9.19×10¹⁷ |
| 600 | 3×10¹⁹ | +0.060 | −147 | −158 | −195 | −185 | −124 | 2.66×10¹⁸ |
| 600 | 10²⁰ | +0.174 | −61 | −75 | −121 | −110 | −64 | 8.16×10¹⁸ |
| 600 | 3×10²⁰ | +0.345 | −20 | −18 | −67 | −57 | −21 | 2.09×10¹⁹ |
| 900 | 10¹⁷ | −0.449 | −672 | −683 | −731 | −717 | −648 | 8.58×10¹⁵ |
| 900 | 3×10¹⁷ | −0.364 | −577 | −588 | −637 | −623 | −554 | 2.57×10¹⁶ |
| 900 | 10¹⁸ | −0.270 | −474 | −484 | −533 | −520 | −450 | 8.56×10¹⁶ |
| 900 | 3×10¹⁸ | −0.183 | −379 | −390 | −439 | −426 | −357 | 2.56×10¹⁷ |
| 900 | 10¹⁹ | −0.085 | −277 | −288 | −338 | −324 | −257 | 8.46×10¹⁷ |
| 900 | 3×10¹⁹ | +0.014 | −186 | −197 | −250 | −236 | −171 | 2.48×10¹⁸ |
| 900 | 10²⁰ | +0.148 | −94 | −105 | −162 | −149 | −93 | 7.72×10¹⁸ |
| 900 | 3×10²⁰ | +0.327 | −44 | −38 | −95 | −84 | −35 | 1.99×10¹⁹ |

With four different tenths of the k-points left out of the fit, the mean S at 300 K and 10¹⁹ electrons per cm³ is −175.1, −178.4, −175.0 and −174.6.

### Limits

The error bar on a Seebeck coefficient from the bands alone is its largest change when a tenth of the k-points is left out of the fit. That covers the sampling alone, and not the functional or the model. Along [1 1 0] and [1 −1 0] the holes' mass is over 3, so their motion that way would be by hopping, and band transport's values along it aren't to be believed. Spin–orbit coupling is left out of F3-1, though heavy elements make up much of a band edge in the run that relaxed the cell, so that side's mass is uncertain. No power factor is given. It would need the static permittivity and the elastic constants of this cell from DFT. The bands are taken as rigid, and as they are at 0 K. Whether the crystal can be doped so far, or survives these temperatures, isn't decided here.
